# Polymorphs under pressure: TiRe6Si2O18, polymorph S1

DFT here is VASP in r²SCAN+rVV10.

The nominal charges in TiRe6Si2O18 are Ti +4, Re +4, Si +4 and O -2.

## The polymorphs of TiRe6Si2O18 under pressure

Pressure favours the denser polymorph, since its free energy rises at a rate equal to its volume. All are counted from S1, which has the lowest free energy at 300 K among those calculated in DFT, though it need not have the lowest static energy. To first order, one that lies ΔF above it and differs in volume by ΔV overtakes it at P = −ΔF/ΔV, where one GPa times one Å³ is 6.2415 meV. The static energy ΔE gives a second estimate, without vibrations or the orderings' entropy.

No new runs are needed for this. A static energy is that of the polymorph's lowest state, as it was relaxed for the ranking in r²SCAN+rVV10, with no spin–orbit coupling, and a volume is the mean over its states by their shares at 300 K. The free energies are those of the polymorphs' ranking, which adds the learned potential's harmonic vibrations and the orderings' entropy to DFT's energies. A relaxation settles a volume only roughly, so a ΔV within a chosen 0.5%, here 0.048 Å³/atom, is taken to leave the crossing unresolved.

| polymorph | volume (Å³/atom) | ΔV (Å³/atom) | ΔF at 300 K (meV/atom) | static ΔE (meV/atom) | crossing at 300 K (GPa) | static crossing (GPa) |
| --- | --- | --- | --- | --- | --- | --- |
| S1 | 9.521 | 0.000 | 0.00 | 0.00 | — | — |
| S8 | 9.554 | +0.033 | +18.58 | +17.94 | unresolved | unresolved |

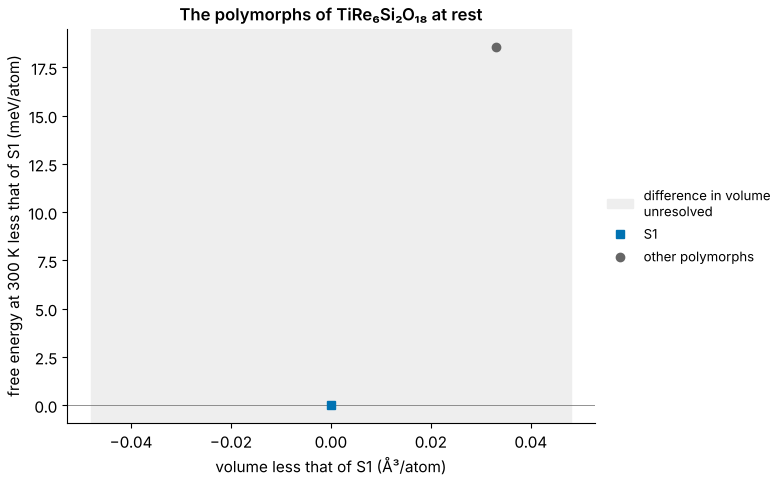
Each polymorph's free energy at 300 K against its static volume, both counted from those of S1. Pressure favours the points to the left.

First order neglects that two polymorphs may compress differently, so it holds only at a pressure that is small beside the bulk modulus. That of S1 is 320.2 GPa, and the order is followed to a fifth of it, 64.0 GPa. No polymorph that is more than 0.5% denser overtakes S1 at 300 K up to 64.0 GPa.

### How far to trust it

The thermal terms are the learned potential's and harmonic, which is poor for a polymorph with soft modes, and nothing here measures their error. The volumes are static ones at rest, so thermal expansion is left out. Only polymorphs that were calculated in DFT are compared, so a denser one that is high at rest would be missed, and so would decomposition into other compounds.
